# The electronic structure of KY6AgAuBr21, state by state (part 1 of 2)

The nominal charges in KY6AgAuBr21 are K +1, Y +3, Ag +1, Au +1 and Br -1. A search with a learned interatomic potential found its low states, of which a few were chosen to stand for the rest. The states were relaxed in DFT (VASP 6.6.1, r²SCAN+rVV10, PAW, a cutoff of 600 eV, no spin-orbit coupling and no U), keeping their symmetry. They were picked by the potential's energies, as the lowest states of the close polymorphs and of some unlike ones, with samples of the orderings, so some low states are left out. The relaxations used a coarser k-mesh than the final energies and bands. A structure is given by its space group, its conventional cell in Å and degrees, and one atom of each site, with its Wyckoff position and fractional coordinates. Wave vectors and meshes refer to the primitive cell that was calculated, which isn't always the one printed. An atom's neighbours are those within 1.2 times the distance of its nearest, with each distance scaled by the two atoms' covalent radii, and any within the sum of those radii.

F1-1, one ordering of polymorph F1, has 60 atoms in the cell that was calculated.
Its relaxation, from the learned potential's structure, with the volume in Å³/atom, the pressure in GPa, the largest force in eV/Å and the energy in meV/atom above the last step's:
33.284 +0.50 0.206 +1.09
33.954 +0.27 0.199 +1.25
33.445 +0.08 0.054 +0.07
33.436 -0.05 0.040 +0.07
33.455 +0.01 0.014 0.00
Relaxed:
P-1; a 11.047, b 12.149, c 15.671, α 81.3, β 83.4, γ 75.6
K 2i 0.105 0.909 0.897
Y 2i 0.218 0.869 0.634
Y 2i 0.775 0.806 0.018
Y 2i 0.349 0.756 0.399
Y 2i 0.630 0.894 0.266
Y 2i 0.204 0.513 0.314
Y 2i 0.359 0.437 0.070
Ag 2i 0.946 0.710 0.767
Au 2i 0.885 0.466 0.333
Br 2i 0.771 0.354 0.272
Br 2i 0.966 0.604 0.393
Br 2i 0.014 0.065 0.285
Br 2i 0.193 0.290 0.362
Br 2i 0.734 0.587 0.083
Br 2i 0.869 0.818 0.177
Br 2i 0.358 0.874 0.774
Br 2i 0.451 0.771 0.551
Br 2i 0.658 0.788 0.873
Br 2i 0.542 0.898 0.106
Br 2i 0.252 0.092 0.587
Br 2i 0.116 0.844 0.487
Br 2i 0.384 0.974 0.333
Br 2i 0.594 0.676 0.325
Br 2i 0.810 0.014 0.943
Br 2i 0.002 0.309 0.062
Br 2i 0.775 0.257 0.741
Br 2i 0.880 0.470 0.852
Br 2i 0.323 0.532 0.458
Br 2i 0.444 0.448 0.227
Br 2i 0.392 0.652 0.995
K has 6 Br at 3.12–3.41 Å; Y has 6 Br at 2.72–2.87 Å; Ag has 4 Br at 2.68–3.04 Å; Au has 2 Br at 2.42–2.43 Å.
By those neighbours, the K polyhedra share edges with one another and form isolated groups; the Y polyhedra share edges with one another and form chains; no two Ag share an anion; no two Au share an anion. All the bonds between cations and anions together form sheets.

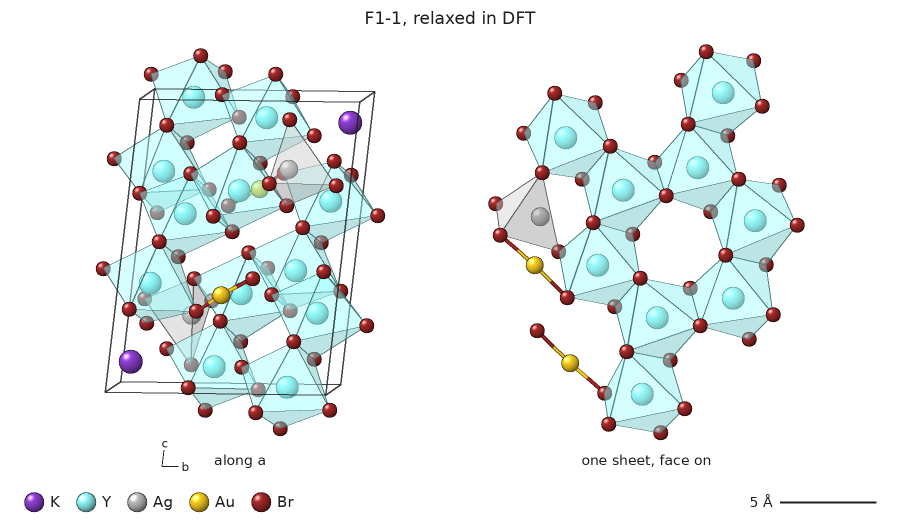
F1-1, relaxed in DFT, seen along a (left) and as one sheet, face on (right), with its conventional cell outlined. Polyhedra are drawn round Y and Ag, and the bonds of K are left out.

Volume 33.45 Å³/atom. Energy +0.2 meV/atom above DFT's lowest, where the learned potential had 0.0 above its own lowest of these.
On the final k-mesh, 2×2×2, the largest force is 0.022 eV/Å.
The gap is 3.29 eV, and the smallest direct one 3.30 eV.
The valence top lies at k = (0.000, 0.000, 0.000) in the calculated cell's axes, and is 48% Br p, 42% Ag d and 5% Au d. Its inverse masses along x, y and z are 0.03, 0.13 and 0.24 per electron mass.
The conduction bottom lies at k = (0.500, 0.500, 0.500) in the calculated cell's axes, and is 57% Y d, 16% Br p, 7% Au s, 7% Au d and 5% Br d. Its inverse masses along x, y and z are 0.38, 0.80 and 0.28 per electron mass.
The relaxation and the bands in r²SCAN+rVV10 took 14317 s on 16 CPU cores (AMD EPYC).
In our DFT code, on that code's own k-mesh, r²SCAN without rVV10 gives a gap of 3.33 eV and the hybrid with 29.7% exact exchange 5.57 eV. That share is 1/ε∞, with ε∞ = 3.36 from r²SCAN's linear response for F3-1, since this one's own ε∞ wasn't calculated. Adding the shift gives 5.54 eV.
The density of states per eV and atom, smeared by 0.1 eV, against the energy in eV from the valence top. An orbital's share counts only what lies in the atoms' spheres. Energies with no states are left out. Columns: total, Br p, Y p, Y d, Ag d, Au d.
-5.2: 0.13 0.04 0.00 0.00 0.00 0.03
-5.0: 0.19 0.07 0.00 0.00 0.00 0.05
-4.8: 0.01 0.00 0.00 0.00 0.00 0.00
-4.0: 0.03 0.01 0.00 0.00 0.00 0.01
-3.8: 0.38 0.13 0.00 0.00 0.01 0.08
-3.6: 0.77 0.31 0.00 0.01 0.01 0.07
-3.4: 1.12 0.47 0.01 0.03 0.03 0.05
-3.2: 1.17 0.51 0.02 0.04 0.05 0.04
-3.0: 1.64 0.73 0.05 0.08 0.08 0.03
-2.8: 1.88 0.85 0.06 0.11 0.09 0.04
-2.6: 1.86 0.84 0.05 0.12 0.13 0.05
-2.4: 1.64 0.74 0.04 0.09 0.14 0.05
-2.2: 1.59 0.75 0.04 0.07 0.11 0.06
-2.0: 1.59 0.77 0.04 0.05 0.08 0.09
-1.8: 1.75 0.88 0.04 0.04 0.07 0.12
-1.6: 1.84 0.93 0.04 0.03 0.08 0.14
-1.4: 1.79 0.92 0.04 0.02 0.10 0.13
-1.2: 1.60 0.86 0.02 0.02 0.07 0.09
-1.0: 1.26 0.69 0.01 0.01 0.07 0.07
-0.8: 0.88 0.45 0.01 0.01 0.08 0.07
-0.6: 0.53 0.21 0.00 0.01 0.06 0.11
-0.4: 0.33 0.13 0.00 0.00 0.06 0.05
-0.2: 0.14 0.05 0.00 0.00 0.04 0.01
0.0: 0.22 0.08 0.00 0.00 0.07 0.01
0.2: 0.02 0.01 0.00 0.00 0.01 0.00
3.2: 0.05 0.00 0.00 0.02 0.00 0.00
3.4: 0.43 0.04 0.00 0.20 0.00 0.01
3.6: 0.88 0.07 0.00 0.47 0.00 0.01
3.8: 0.84 0.07 0.00 0.46 0.00 0.01
4.0: 0.78 0.06 0.00 0.44 0.00 0.01
4.2: 0.92 0.06 0.00 0.56 0.00 0.00
4.4: 1.07 0.07 0.00 0.69 0.00 0.00
4.6: 1.05 0.06 0.00 0.70 0.00 0.00
4.8: 0.33 0.02 0.00 0.21 0.00 0.00
5.0: 0.21 0.03 0.00 0.04 0.00 0.00
5.2: 0.16 0.02 0.00 0.04 0.00 0.00
5.4: 0.41 0.03 0.00 0.17 0.00 0.00
5.6: 0.79 0.06 0.01 0.38 0.00 0.00
5.8: 0.98 0.08 0.01 0.52 0.00 0.00

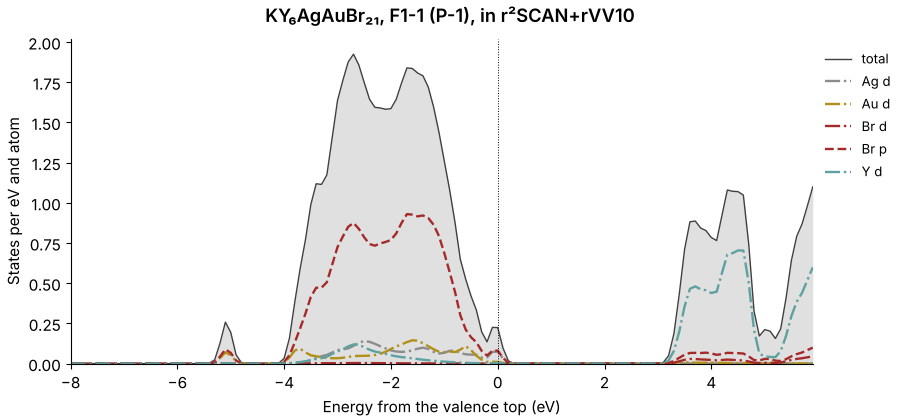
Density of states of F1-1, smeared by 0.1 eV. The gap on the k-mesh is 3.29 eV. The valence top has most weight on Br p, and the conduction bottom on Y d. No bands along a path were calculated for this cell of 60 atoms.

F1-11, an ordering of polymorph F1, has 60 atoms in the cell that was calculated.
Relaxed:
P1; a 11.149, b 12.176, c 15.614, α 81.6, β 83.6, γ 75.2
K 0.113 0.896 0.894
K 0.901 0.085 0.102
Y 0.223 0.871 0.634
Y 0.771 0.805 0.018
Y 0.351 0.758 0.398
Y 0.631 0.895 0.266
Y 0.226 0.191 0.982
Y 0.781 0.132 0.366
Y 0.368 0.112 0.732
Y 0.646 0.248 0.599
Y 0.205 0.515 0.314
Y 0.801 0.476 0.691
Y 0.356 0.435 0.069
Y 0.638 0.560 0.932
Ag 0.093 0.558 0.667
Ag 0.053 0.287 0.237
Au 0.886 0.465 0.334
Au 0.917 0.704 0.778
Br 0.770 0.356 0.273
Br 0.967 0.603 0.394
Br 0.013 0.064 0.286
Br 0.195 0.293 0.361
Br 0.739 0.584 0.082
Br 0.868 0.815 0.176
Br 0.364 0.881 0.773
Br 0.457 0.777 0.547
Br 0.641 0.790 0.880
Br 0.543 0.900 0.105
Br 0.259 0.095 0.583
Br 0.121 0.848 0.485
Br 0.386 0.976 0.330
Br 0.595 0.677 0.323
Br 0.824 0.706 0.641
Br 0.995 0.947 0.711
Br 0.034 0.392 0.615
Br 0.241 0.652 0.722
Br 0.749 0.909 0.413
Br 0.879 0.159 0.513
Br 0.343 0.211 0.127
Br 0.458 0.108 0.893
Br 0.646 0.124 0.223
Br 0.548 0.232 0.446
Br 0.260 0.413 0.918
Br 0.132 0.179 0.824
Br 0.403 0.330 0.673
Br 0.614 0.031 0.666
Br 0.817 0.005 0.941
Br 0.005 0.304 0.066
Br 0.992 0.683 0.926
Br 0.194 0.983 0.054
Br 0.766 0.254 0.742
Br 0.872 0.447 0.862
Br 0.322 0.537 0.459
Br 0.442 0.447 0.227
Br 0.679 0.470 0.544
Br 0.561 0.562 0.770
Br 0.226 0.744 0.258
Br 0.120 0.533 0.146
Br 0.389 0.650 0.996
Br 0.603 0.346 0.005
K has 6 Br at 3.13–3.51 Å; Y has 6 Br at 2.69–2.88 Å; Ag has 2 or 4 Br at 2.52–3.05 Å (uncounted ones from 3.12); Au has 2 Br at 2.42–2.51 Å.
By those neighbours, the K polyhedra share edges with one another and form isolated groups; the Y polyhedra share edges with one another and form chains; no two Ag share an anion; no two Au share an anion. All the bonds between cations and anions together form sheets.
Volume 33.69 Å³/atom. Energy +6.7 meV/atom above DFT's lowest, where the learned potential had +6.3 above its own lowest of these.
On the final k-mesh, 2×2×2, the largest force is 0.026 eV/Å.
The gap is 3.20 eV, and the smallest direct one 3.21 eV.
The valence top lies at k = (0.000, 0.000, 0.000) in the calculated cell's axes, and is 44% Br p, 34% Au d, 15% Ag d and 4% Au s. Its inverse masses along x, y and z are 0.07, 0.09 and 0.09 per electron mass.
The conduction bottom lies at k = (0.500, 0.500, 0.500) in the calculated cell's axes, and is 52% Y d, 18% Br p, 9% Au s, 7% Au d and 5% Br d. Its inverse masses along x, y and z are 0.33, 0.45 and 0.27 per electron mass.
The relaxation and the bands in r²SCAN+rVV10 took 12730 s on 16 CPU cores (AMD EPYC).
In our DFT code, on that code's own k-mesh, r²SCAN without rVV10 gives a gap of 3.23 eV and the hybrid with 29.7% exact exchange 5.39 eV. That share is 1/ε∞, with ε∞ = 3.36 from r²SCAN's linear response for F3-1, since this one's own ε∞ wasn't calculated. Adding the shift gives 5.36 eV.

F1-3, an ordering of polymorph F1, has 60 atoms in the cell that was calculated.
Its relaxation, from the learned potential's structure, with the volume in Å³/atom, the pressure in GPa, the largest force in eV/Å and the energy in meV/atom above the last step's:
33.247 +0.51 0.211 +1.00
33.916 +0.26 0.204 +1.19
33.368 +0.21 0.089 +0.15
33.399 -0.06 0.060 +0.11
33.409 0.00 0.012 0.00
Relaxed:
P1; a 10.954, b 12.166, c 15.726, α 81.6, β 83.4, γ 75.9
K 0.916 0.060 0.109
K 0.092 0.251 0.232
Y 0.215 0.866 0.644
Y 0.780 0.808 0.016
Y 0.344 0.763 0.405
Y 0.625 0.895 0.264
Y 0.220 0.194 0.966
Y 0.774 0.126 0.370
Y 0.370 0.104 0.729
Y 0.652 0.247 0.601
Y 0.209 0.516 0.319
Y 0.798 0.494 0.684
Y 0.361 0.433 0.068
Y 0.642 0.564 0.930
Ag 0.948 0.708 0.770
Ag 0.057 0.941 0.889
Au 0.884 0.473 0.344
Au 0.115 0.534 0.664
Br 0.791 0.347 0.279
Br 0.968 0.617 0.394
Br 0.004 0.027 0.297
Br 0.201 0.304 0.389
Br 0.750 0.585 0.077
Br 0.866 0.809 0.180
Br 0.342 0.881 0.787
Br 0.449 0.777 0.556
Br 0.661 0.790 0.873
Br 0.541 0.893 0.104
Br 0.251 0.085 0.585
Br 0.110 0.838 0.498
Br 0.378 0.980 0.332
Br 0.589 0.680 0.328
Br 0.808 0.716 0.637
Br 0.981 0.940 0.728
Br 0.032 0.401 0.601
Br 0.228 0.642 0.732
Br 0.725 0.910 0.418
Br 0.885 0.153 0.514
Br 0.348 0.201 0.111
Br 0.461 0.108 0.886
Br 0.648 0.124 0.222
Br 0.545 0.234 0.450
Br 0.257 0.417 0.918
Br 0.128 0.196 0.806
Br 0.405 0.324 0.672
Br 0.618 0.027 0.662
Br 0.799 0.025 0.947
Br 0.992 0.289 0.044
Br 0.016 0.717 0.938
Br 0.190 0.972 0.015
Br 0.775 0.264 0.741
Br 0.885 0.482 0.849
Br 0.330 0.539 0.461
Br 0.446 0.440 0.227
Br 0.677 0.470 0.542
Br 0.557 0.557 0.772
Br 0.233 0.743 0.260
Br 0.121 0.513 0.155
Br 0.394 0.649 0.999
Br 0.609 0.348 0.001
K has 6 Br at 3.07–3.32 Å; Y has 6 Br at 2.67–2.89 Å; Ag has 4 or 5 Br at 2.70–3.05 Å; Au has 2 Br at 2.42–2.43 Å.
By those neighbours, the K polyhedra share edges with one another and form isolated groups; the Y polyhedra share edges with one another and form chains; the Ag polyhedra share edges with one another and form isolated groups; no two Au share an anion. All the bonds between cations and anions together form sheets.

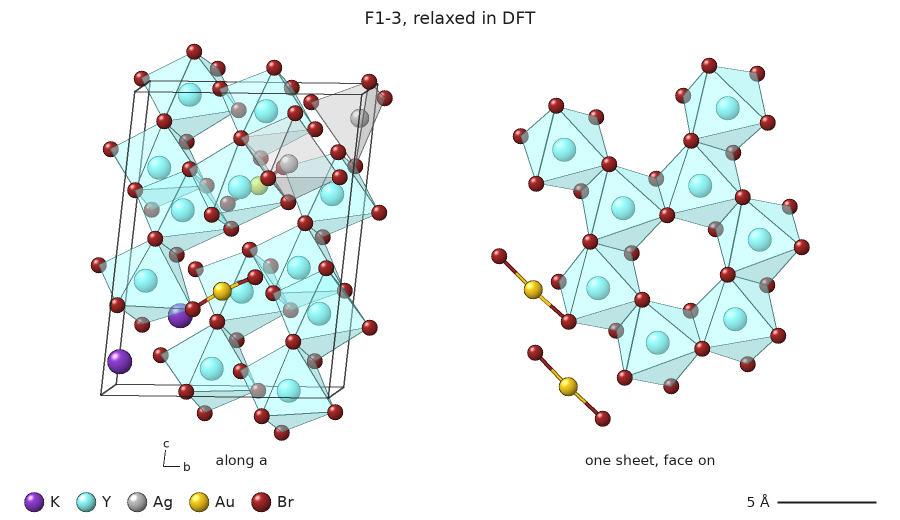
F1-3, relaxed in DFT, seen along a (left) and as one sheet, face on (right), with its conventional cell outlined. Polyhedra are drawn round Y and Ag, and the bonds of K are left out.

Volume 33.41 Å³/atom. Energy +2.1 meV/atom above DFT's lowest, where the learned potential had +1.3 above its own lowest of these.
On the final k-mesh, 2×2×2, the largest force is 0.024 eV/Å.
The gap is 3.36 eV, and direct.
The valence top lies at k = (0.500, 0.500, 0.500) in the calculated cell's axes, and is 48% Br p and 46% Ag d. Its inverse masses along x, y and z are 0.01, 0.03 and 0.00 per electron mass.
The conduction bottom lies at k = (0.500, 0.500, 0.500) in the calculated cell's axes, and is 63% Y d, 14% Br p, 6% Au s, 6% Br d and 5% Au d. Its inverse masses along x, y and z are 0.20, 0.73 and 0.03 per electron mass.
The relaxation and the bands in r²SCAN+rVV10 took 12973 s on 16 CPU cores (AMD EPYC).
In our DFT code, on that code's own k-mesh, r²SCAN without rVV10 gives a gap of 3.37 eV and the hybrid with 29.7% exact exchange 5.62 eV. That share is 1/ε∞, with ε∞ = 3.36 from r²SCAN's linear response for F3-1, since this one's own ε∞ wasn't calculated. Adding the shift gives 5.61 eV.
The density of states per eV and atom, smeared by 0.1 eV, against the energy in eV from the valence top. An orbital's share counts only what lies in the atoms' spheres. Energies with no states are left out. Columns: total, Br p, Y p, Y d, Ag d, Au d.
-5.2: 0.03 0.01 0.00 0.00 0.00 0.01
-5.0: 0.21 0.07 0.00 0.00 0.00 0.06
-4.8: 0.09 0.03 0.00 0.00 0.00 0.02
-4.0: 0.01 0.00 0.00 0.00 0.00 0.00
-3.8: 0.16 0.05 0.00 0.00 0.00 0.04
-3.6: 0.60 0.24 0.00 0.01 0.01 0.06
-3.4: 1.10 0.46 0.01 0.02 0.02 0.06
-3.2: 1.12 0.48 0.01 0.04 0.05 0.05
-3.0: 1.54 0.68 0.04 0.07 0.07 0.03
-2.8: 1.83 0.84 0.06 0.10 0.08 0.03
-2.6: 1.88 0.87 0.05 0.12 0.10 0.04
-2.4: 1.64 0.76 0.04 0.10 0.11 0.04
-2.2: 1.61 0.75 0.04 0.07 0.11 0.05
-2.0: 1.63 0.77 0.04 0.06 0.12 0.07
-1.8: 1.71 0.84 0.04 0.04 0.09 0.11
-1.6: 1.86 0.91 0.04 0.04 0.10 0.16
-1.4: 1.82 0.90 0.04 0.03 0.10 0.16
-1.2: 1.71 0.91 0.03 0.02 0.10 0.09
-1.0: 1.43 0.79 0.02 0.01 0.06 0.07
-0.8: 0.81 0.42 0.01 0.01 0.06 0.07
-0.6: 0.49 0.21 0.00 0.00 0.03 0.11
-0.4: 0.46 0.19 0.00 0.00 0.04 0.10
-0.2: 0.29 0.12 0.00 0.00 0.07 0.02
0.0: 0.27 0.10 0.00 0.00 0.10 0.01
0.2: 0.03 0.01 0.00 0.00 0.01 0.00
3.2: 0.02 0.00 0.00 0.01 0.00 0.00
3.4: 0.28 0.02 0.00 0.14 0.00 0.00
3.6: 0.78 0.06 0.00 0.41 0.00 0.01
3.8: 0.86 0.06 0.00 0.47 0.00 0.00
4.0: 0.76 0.06 0.00 0.43 0.00 0.01
4.2: 0.83 0.06 0.00 0.48 0.00 0.01
4.4: 1.10 0.07 0.00 0.69 0.00 0.01
4.6: 1.11 0.07 0.00 0.72 0.00 0.00
4.8: 0.58 0.04 0.00 0.38 0.00 0.00
5.0: 0.20 0.03 0.00 0.06 0.00 0.00
5.2: 0.15 0.02 0.00 0.03 0.00 0.00
5.4: 0.26 0.02 0.00 0.11 0.00 0.00
5.6: 0.67 0.05 0.01 0.32 0.00 0.00
5.8: 0.95 0.08 0.01 0.49 0.00 0.00
6.0: 1.10 0.10 0.01 0.60 0.00 0.00

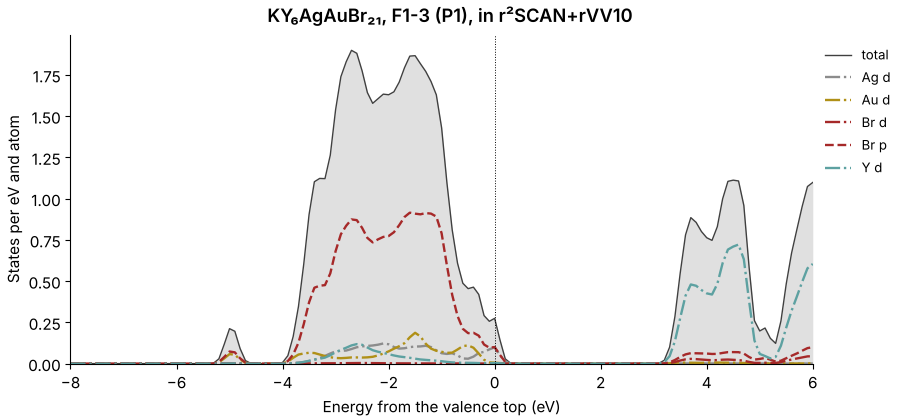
Density of states of F1-3, smeared by 0.1 eV. The gap on the k-mesh is 3.36 eV. The valence top has most weight on Br p, and the conduction bottom on Y d. No bands along a path were calculated for this cell of 60 atoms.

F1-7, an ordering of polymorph F1, has 60 atoms in the cell that was calculated.
Relaxed:
P1; a 11.081, b 12.190, c 15.597, α 82.6, β 84.5, γ 75.3
K 0.885 0.438 0.422
K 0.894 0.088 0.097
Y 0.220 0.869 0.638
Y 0.779 0.808 0.012
Y 0.364 0.760 0.402
Y 0.644 0.889 0.265
Y 0.220 0.188 0.974
Y 0.783 0.138 0.357
Y 0.368 0.103 0.732
Y 0.646 0.239 0.602
Y 0.211 0.533 0.308
Y 0.790 0.485 0.703
Y 0.357 0.425 0.072
Y 0.636 0.556 0.944
Ag 0.055 0.946 0.875
Ag 0.057 0.262 0.230
Au 0.105 0.541 0.666
Au 0.917 0.703 0.770
Br 0.792 0.347 0.270
Br 0.991 0.648 0.377
Br 0.016 0.047 0.283
Br 0.170 0.316 0.358
Br 0.760 0.586 0.082
Br 0.879 0.823 0.169
Br 0.339 0.882 0.786
Br 0.459 0.780 0.557
Br 0.637 0.783 0.882
Br 0.549 0.889 0.106
Br 0.256 0.089 0.583
Br 0.129 0.851 0.483
Br 0.400 0.974 0.334
Br 0.614 0.674 0.334
Br 0.800 0.709 0.641
Br 0.987 0.951 0.713
Br 0.019 0.401 0.610
Br 0.238 0.644 0.719
Br 0.751 0.917 0.414
Br 0.882 0.167 0.510
Br 0.336 0.199 0.124
Br 0.456 0.101 0.894
Br 0.643 0.120 0.219
Br 0.551 0.232 0.445
Br 0.260 0.408 0.917
Br 0.129 0.197 0.809
Br 0.404 0.320 0.675
Br 0.615 0.023 0.667
Br 0.799 0.017 0.935
Br 0.004 0.300 0.060
Br 0.003 0.711 0.912
Br 0.170 0.974 0.013
Br 0.775 0.254 0.743
Br 0.873 0.456 0.868
Br 0.337 0.539 0.456
Br 0.448 0.431 0.229
Br 0.653 0.471 0.560
Br 0.552 0.552 0.783
Br 0.267 0.746 0.248
Br 0.122 0.532 0.144
Br 0.391 0.640 0.007
Br 0.607 0.339 0.008
K has 6 Br at 3.05–3.42 Å; Y has 6 Br at 2.68–2.88 Å; Ag has 4 Br at 2.68–3.04 Å; Au has 2 Br at 2.42–2.52 Å.
By those neighbours, no two K share an anion; the Y polyhedra share edges with one another and form chains; no two Ag share an anion; no two Au share an anion. All the bonds between cations and anions together form sheets.
Volume 33.61 Å³/atom. Energy +6.3 meV/atom above DFT's lowest, where the learned potential had +5.3 above its own lowest of these.
On the final k-mesh, 2×2×2, the largest force is 0.025 eV/Å.
The gap is 3.10 eV, and the smallest direct one 3.11 eV.
The valence top lies at k = (0.000, 0.000, 0.000) in the calculated cell's axes, and is 53% Au d, 35% Br p and 6% Au s. Its inverse masses along x, y and z are 0.07, 0.03 and 0.04 per electron mass.
The conduction bottom lies at k = (0.500, 0.500, 0.000) in the calculated cell's axes, and is 34% Y d, 26% Br p, 14% Au d, 13% Au s and 5% Br d. Its inverse masses along x, y and z are 0.26, 0.09 and 0.12 per electron mass.
The relaxation and the bands in r²SCAN+rVV10 took 8624 s on 16 CPU cores (AMD EPYC).
In our DFT code, on that code's own k-mesh, r²SCAN without rVV10 gives a gap of 3.10 eV and the hybrid with 29.7% exact exchange 5.22 eV. That share is 1/ε∞, with ε∞ = 3.36 from r²SCAN's linear response for F3-1, since this one's own ε∞ wasn't calculated. Adding the shift gives 5.22 eV.

F1-SQS, a special quasirandom structure of polymorph F1, has 60 atoms in the cell that was calculated.
Relaxed:
P1; a 11.062, b 12.219, c 15.562, α 82.9, β 85.4, γ 75.3
K 0.103 0.585 0.569
K 0.085 0.926 0.889
Y 0.219 0.862 0.640
Y 0.774 0.812 0.027
Y 0.363 0.764 0.396
Y 0.638 0.901 0.270
Y 0.219 0.192 0.985
Y 0.785 0.146 0.355
Y 0.357 0.111 0.732
Y 0.634 0.237 0.595
Y 0.205 0.526 0.298
Y 0.786 0.466 0.697
Y 0.361 0.439 0.060
Y 0.639 0.571 0.933
Ag 0.925 0.388 0.443
Ag 0.945 0.045 0.120
Au 0.917 0.704 0.780
Au 0.081 0.290 0.213
Br 0.797 0.366 0.308
Br 0.979 0.599 0.385
Br 0.014 0.048 0.282
Br 0.180 0.299 0.348
Br 0.749 0.589 0.083
Br 0.875 0.809 0.188
Br 0.350 0.885 0.783
Br 0.456 0.774 0.554
Br 0.641 0.800 0.886
Br 0.542 0.896 0.110
Br 0.249 0.086 0.583
Br 0.126 0.842 0.480
Br 0.391 0.981 0.333
Br 0.606 0.683 0.327
Br 0.821 0.690 0.646
Br 0.984 0.947 0.704
Br 0.005 0.364 0.609
Br 0.219 0.653 0.722
Br 0.752 0.922 0.416
Br 0.872 0.148 0.519
Br 0.363 0.212 0.116
Br 0.451 0.114 0.893
Br 0.664 0.122 0.210
Br 0.542 0.224 0.438
Br 0.235 0.414 0.920
Br 0.121 0.184 0.823
Br 0.389 0.326 0.665
Br 0.601 0.025 0.665
Br 0.817 0.026 0.983
Br 0.986 0.283 0.075
Br 0.991 0.702 0.928
Br 0.198 0.980 0.053
Br 0.741 0.251 0.749
Br 0.872 0.449 0.864
Br 0.346 0.534 0.441
Br 0.447 0.441 0.223
Br 0.660 0.462 0.547
Br 0.553 0.568 0.771
Br 0.237 0.748 0.252
Br 0.124 0.547 0.131
Br 0.391 0.654 0.995
Br 0.605 0.356 0.995
K has 6 Br at 3.09–3.34 Å; Y has 6 Br at 2.70–2.89 Å; Ag has 5 or 6 Br at 2.69–3.21 Å (uncounted ones from 3.26); Au has 2 Br at 2.47–2.50 Å.
By those neighbours, no two K share an anion; the Y polyhedra share edges with one another and form chains; no two Ag share an anion; no two Au share an anion. All the bonds between cations and anions together form sheets.
Volume 33.61 Å³/atom. Energy +11.7 meV/atom above DFT's lowest, where the learned potential had +10.0 above its own lowest of these.
On the final k-mesh, 2×2×2, the largest force is 0.033 eV/Å.
The gap is 3.12 eV, and direct to within 0.005 eV.
The valence top lies at k = (0.500, 0.500, 0.500) in the calculated cell's axes, and is 46% Au d, 43% Br p and 6% Au s. Its inverse masses along x, y and z are 0.05, 0.09 and 0.13 per electron mass.
The conduction bottom lies at k = (0.000, 0.500, 0.500) in the calculated cell's axes, and is 72% Y d, 9% Br p, 7% Au s and 5% Br d. Its inverse masses along x, y and z are 0.19, 0.38 and 0.45 per electron mass.
The relaxation and the bands in r²SCAN+rVV10 took 10272 s on 16 CPU cores (Intel(R) Xeon(R) Processor).
In our DFT code, on that code's own k-mesh, r²SCAN without rVV10 gives a gap of 3.14 eV and the hybrid with 29.7% exact exchange 5.31 eV. That share is 1/ε∞, with ε∞ = 3.36 from r²SCAN's linear response for F3-1, since this one's own ε∞ wasn't calculated. Adding the shift gives 5.29 eV.

F2-1, one ordering of polymorph F2, has 60 atoms in the cell that was calculated.
Its relaxation, from the learned potential's structure, with the volume in Å³/atom, the pressure in GPa, the largest force in eV/Å and the energy in meV/atom above the last step's:
33.393 +0.50 0.253 +1.22
34.066 +0.28 0.251 +1.48
33.503 +0.01 0.057 +0.05
33.553 -0.02 0.043 +0.03
33.523 +0.02 0.011 0.00
Relaxed:
P1; a 10.933, b 12.224, c 15.737, α 82.0, β 83.6, γ 75.7
K 0.104 0.067 0.061
K 0.887 0.259 0.259
Y 0.224 0.357 0.136
Y 0.782 0.302 0.529
Y 0.364 0.255 0.892
Y 0.643 0.399 0.767
Y 0.211 0.688 0.475
Y 0.787 0.644 0.849
Y 0.359 0.600 0.231
Y 0.641 0.724 0.091
Y 0.213 0.007 0.801
Y 0.774 0.966 0.179
Y 0.355 0.926 0.562
Y 0.633 0.065 0.426
Ag 0.961 0.874 0.929
Ag 0.093 0.406 0.363
Au 0.998 0.504 0.514
Au 0.992 0.659 0.652
Br 0.820 0.856 0.801
Br 0.982 0.099 0.880
Br 0.031 0.533 0.784
Br 0.205 0.791 0.863
Br 0.749 0.080 0.573
Br 0.881 0.309 0.682
Br 0.342 0.373 0.286
Br 0.456 0.260 0.052
Br 0.642 0.297 0.388
Br 0.544 0.390 0.611
Br 0.268 0.574 0.079
Br 0.125 0.336 0.983
Br 0.394 0.474 0.835
Br 0.614 0.179 0.826
Br 0.807 0.172 0.102
Br 0.993 0.475 0.210
Br 0.001 0.849 0.105
Br 0.186 0.156 0.219
Br 0.758 0.417 0.909
Br 0.879 0.634 0.011
Br 0.330 0.703 0.618
Br 0.450 0.608 0.388
Br 0.667 0.621 0.706
Br 0.547 0.714 0.936
Br 0.243 0.907 0.415
Br 0.119 0.679 0.316
Br 0.389 0.813 0.160
Br 0.608 0.510 0.166
Br 0.786 0.533 0.468
Br 0.960 0.797 0.525
Br 0.014 0.223 0.443
Br 0.223 0.455 0.536
Br 0.731 0.750 0.244
Br 0.873 0.990 0.334
Br 0.355 0.026 0.938
Br 0.456 0.933 0.714
Br 0.657 0.947 0.035
Br 0.541 0.064 0.268
Br 0.248 0.236 0.750
Br 0.118 0.013 0.643
Br 0.386 0.143 0.495
Br 0.603 0.848 0.487
K has 6 Br at 3.10–3.40 Å; Y has 6 Br at 2.71–2.90 Å; Ag has 3 or 4 Br at 2.70–2.81 Å; Au has 2 Br at 2.42–2.44 Å.
By those neighbours, the K polyhedra share edges with one another and form isolated groups; the Y polyhedra share edges with one another and form chains; no two Ag share an anion; no two Au share an anion. All the bonds between cations and anions together form sheets.

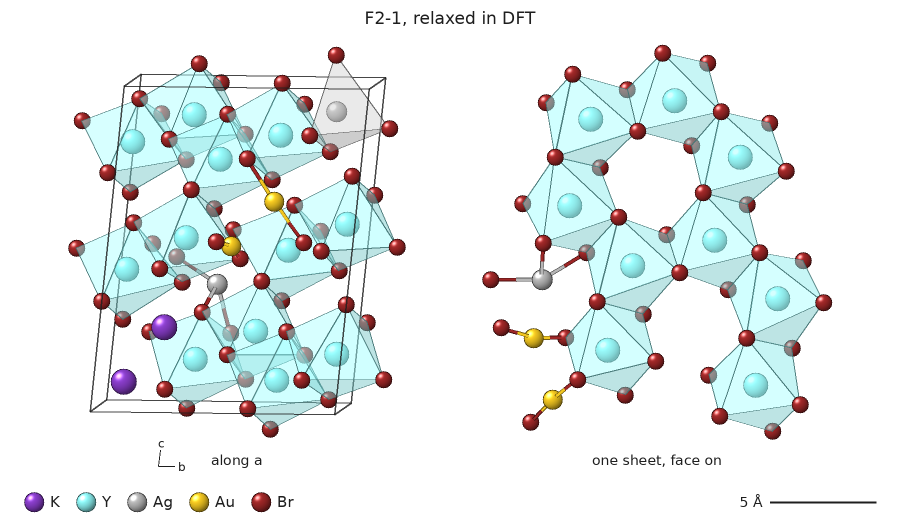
F2-1, relaxed in DFT, seen along a (left) and as one sheet, face on (right), with its conventional cell outlined. Polyhedra are drawn round Y and Ag where four to nine neighbours enclose it, and the bonds of K are left out.

Volume 33.52 Å³/atom. Energy 0.0 meV/atom above DFT's lowest, where the learned potential had +0.1 above its own lowest of these.
On the final k-mesh, 2×2×2, the largest force is 0.025 eV/Å.
The gap is 3.12 eV, and direct to within 0.005 eV.
The valence top lies at k = (0.000, 0.000, 0.000) in the calculated cell's axes, and is 48% Ag d and 48% Br p. Its inverse masses along x, y and z are 0.09, 0.01 and 0.05 per electron mass.
The conduction bottom lies at k = (0.000, 0.500, 0.500) in the calculated cell's axes, and is 65% Y d, 14% Br p, 5% Br d, 5% Au d and 3% Ag s. Its inverse masses along x, y and z are 0.40, 0.55 and 0.36 per electron mass.
The relaxation and the bands in r²SCAN+rVV10 took 14610 s on 16 CPU cores (AMD EPYC).
In our DFT code, on that code's own k-mesh, r²SCAN without rVV10 gives a gap of 3.15 eV and the hybrid with 29.7% exact exchange 5.41 eV. That share is 1/ε∞, with ε∞ = 3.36 from r²SCAN's linear response for F3-1, since this one's own ε∞ wasn't calculated. Adding the shift gives 5.38 eV.
The bands nearest the valence top, in eV from it:
Γ: -0.81 -0.78 -0.65 -0.63 -0.50 -0.25 -0.08 0.00 3.17 3.30 3.36 3.43 3.47 3.52 3.54 3.55
X: -0.81 -0.80 -0.67 -0.63 -0.53 -0.24 -0.08 -0.01 3.14 3.30 3.37 3.39 3.46 3.47 3.50 3.57
Y: -0.81 -0.80 -0.66 -0.60 -0.53 -0.26 -0.07 0.00 3.17 3.31 3.36 3.42 3.46 3.47 3.53 3.55
Z: -0.81 -0.78 -0.66 -0.61 -0.54 -0.24 -0.09 0.00 3.15 3.31 3.33 3.39 3.40 3.45 3.49 3.55
R: -0.81 -0.79 -0.69 -0.60 -0.54 -0.24 -0.08 -0.01 3.14 3.29 3.33 3.37 3.42 3.45 3.50 3.54
T: -0.81 -0.79 -0.67 -0.59 -0.55 -0.25 -0.08 0.00 3.12 3.32 3.34 3.42 3.43 3.45 3.52 3.52
U: -0.83 -0.79 -0.68 -0.61 -0.55 -0.22 -0.09 -0.01 3.15 3.27 3.32 3.35 3.41 3.45 3.52 3.58
V: -0.81 -0.79 -0.68 -0.62 -0.52 -0.26 -0.07 -0.01 3.14 3.29 3.34 3.42 3.47 3.49 3.52 3.57
0.2 of the way from Γ to X: -0.81 -0.78 -0.65 -0.63 -0.51 -0.25 -0.08 0.00 3.17 3.30 3.36 3.42 3.47 3.51 3.54 3.54
0.4 of the way from Γ to X: -0.81 -0.79 -0.66 -0.63 -0.51 -0.25 -0.08 -0.01 3.16 3.30 3.36 3.42 3.47 3.50 3.52 3.55
0.6 of the way from Γ to X: -0.81 -0.79 -0.66 -0.63 -0.52 -0.24 -0.08 -0.01 3.15 3.30 3.36 3.41 3.47 3.48 3.51 3.56
0.8 of the way from Γ to X: -0.81 -0.79 -0.67 -0.63 -0.52 -0.24 -0.08 -0.01 3.14 3.30 3.37 3.40 3.46 3.47 3.50 3.57
0.2 of the way from Y to Γ: -0.81 -0.80 -0.66 -0.60 -0.53 -0.26 -0.07 0.00 3.17 3.31 3.36 3.42 3.46 3.47 3.53 3.55
0.4 of the way from Y to Γ: -0.81 -0.79 -0.65 -0.61 -0.52 -0.26 -0.07 0.00 3.17 3.31 3.36 3.42 3.46 3.48 3.53 3.55
0.6 of the way from Y to Γ: -0.81 -0.79 -0.65 -0.62 -0.51 -0.25 -0.08 0.00 3.17 3.31 3.36 3.42 3.47 3.50 3.54 3.55
0.8 of the way from Y to Γ: -0.81 -0.78 -0.65 -0.63 -0.51 -0.25 -0.08 0.00 3.17 3.30 3.36 3.42 3.47 3.51 3.54 3.55
0.2 of the way from Γ to Z: -0.81 -0.78 -0.65 -0.63 -0.51 -0.25 -0.08 0.00 3.17 3.30 3.35 3.42 3.46 3.51 3.53 3.55
0.4 of the way from Γ to Z: -0.81 -0.78 -0.66 -0.63 -0.52 -0.25 -0.08 0.00 3.16 3.30 3.34 3.42 3.44 3.49 3.51 3.56
0.6 of the way from Γ to Z: -0.81 -0.78 -0.66 -0.62 -0.53 -0.24 -0.08 0.00 3.16 3.31 3.33 3.40 3.42 3.46 3.50 3.56
0.8 of the way from Γ to Z: -0.81 -0.78 -0.66 -0.62 -0.54 -0.24 -0.09 0.00 3.15 3.31 3.33 3.39 3.41 3.45 3.49 3.55
0.2 of the way from R to Γ: -0.81 -0.79 -0.68 -0.60 -0.54 -0.24 -0.08 -0.01 3.14 3.30 3.33 3.37 3.42 3.47 3.50 3.53
0.4 of the way from R to Γ: -0.81 -0.79 -0.67 -0.60 -0.54 -0.24 -0.08 -0.01 3.15 3.31 3.33 3.39 3.42 3.47 3.50 3.54
0.6 of the way from R to Γ: -0.81 -0.79 -0.66 -0.61 -0.53 -0.25 -0.08 -0.01 3.16 3.31 3.35 3.42 3.44 3.47 3.51 3.55
0.8 of the way from R to Γ: -0.81 -0.78 -0.65 -0.63 -0.51 -0.25 -0.08 0.00 3.17 3.31 3.35 3.43 3.47 3.49 3.52 3.55
0.2 of the way from Γ to T: -0.81 -0.78 -0.65 -0.63 -0.51 -0.25 -0.08 0.00 3.17 3.30 3.35 3.42 3.46 3.50 3.53 3.56
0.4 of the way from Γ to T: -0.81 -0.79 -0.66 -0.62 -0.52 -0.25 -0.08 0.00 3.16 3.30 3.35 3.42 3.45 3.47 3.52 3.55
0.6 of the way from Γ to T: -0.80 -0.79 -0.66 -0.61 -0.53 -0.25 -0.08 0.00 3.14 3.31 3.34 3.42 3.45 3.45 3.51 3.53
0.8 of the way from Γ to T: -0.80 -0.79 -0.66 -0.59 -0.55 -0.25 -0.08 0.00 3.13 3.31 3.34 3.42 3.44 3.45 3.51 3.54
0.2 of the way from U to Γ: -0.83 -0.79 -0.68 -0.61 -0.55 -0.23 -0.09 -0.01 3.15 3.27 3.32 3.36 3.41 3.45 3.51 3.58
0.4 of the way from U to Γ: -0.82 -0.79 -0.67 -0.62 -0.54 -0.23 -0.08 -0.01 3.16 3.29 3.34 3.40 3.42 3.45 3.50 3.57
0.6 of the way from U to Γ: -0.82 -0.79 -0.66 -0.63 -0.52 -0.24 -0.08 -0.01 3.17 3.31 3.35 3.43 3.44 3.46 3.50 3.56
0.8 of the way from U to Γ: -0.81 -0.78 -0.65 -0.63 -0.51 -0.25 -0.08 0.00 3.17 3.31 3.35 3.43 3.46 3.50 3.52 3.54
0.2 of the way from Γ to V: -0.81 -0.78 -0.65 -0.63 -0.51 -0.25 -0.08 0.00 3.17 3.31 3.35 3.42 3.47 3.50 3.54 3.55
0.4 of the way from Γ to V: -0.81 -0.79 -0.66 -0.62 -0.52 -0.25 -0.08 -0.01 3.16 3.31 3.35 3.41 3.47 3.49 3.54 3.55
0.6 of the way from Γ to V: -0.81 -0.79 -0.67 -0.61 -0.52 -0.25 -0.07 -0.01 3.15 3.31 3.34 3.41 3.47 3.49 3.54 3.56
0.8 of the way from Γ to V: -0.81 -0.79 -0.68 -0.61 -0.52 -0.26 -0.07 -0.01 3.14 3.30 3.34 3.41 3.47 3.49 3.52 3.57
The density of states per eV and atom, smeared by 0.1 eV, against the energy in eV from the valence top. An orbital's share counts only what lies in the atoms' spheres. Energies with no states are left out. Columns: total, Br p, Br d, Y s, Y p, Y d, Ag d, Au d.
-5.4: 0.10 0.03 0.00 0.00 0.00 0.00 0.00 0.03
-5.2: 0.20 0.07 0.00 0.00 0.00 0.00 0.00 0.06
-5.0: 0.03 0.01 0.00 0.00 0.00 0.00 0.00 0.01
-4.4: 0.03 0.01 0.00 0.00 0.00 0.00 0.00 0.01
-4.2: 0.17 0.04 0.00 0.00 0.00 0.00 0.01 0.06
-4.0: 0.30 0.09 0.00 0.00 0.00 0.00 0.02 0.08
-3.8: 0.49 0.18 0.00 0.02 0.00 0.01 0.02 0.07
-3.6: 0.91 0.36 0.00 0.04 0.01 0.02 0.03 0.07
-3.4: 1.14 0.47 0.00 0.04 0.01 0.03 0.06 0.06
-3.2: 1.34 0.59 0.00 0.02 0.03 0.06 0.05 0.04
-3.0: 1.80 0.81 0.00 0.01 0.06 0.09 0.07 0.05
-2.8: 1.87 0.86 0.00 0.01 0.05 0.11 0.08 0.05
-2.6: 1.72 0.79 0.00 0.01 0.04 0.10 0.11 0.05
-2.4: 1.61 0.73 0.00 0.00 0.04 0.08 0.13 0.06
-2.2: 1.61 0.74 0.00 0.00 0.04 0.06 0.10 0.11
-2.0: 1.68 0.79 0.00 0.00 0.04 0.05 0.08 0.16
-1.8: 1.76 0.90 0.00 0.00 0.04 0.04 0.09 0.09
-1.6: 1.72 0.91 0.00 0.00 0.04 0.03 0.09 0.06
-1.4: 1.74 0.95 0.00 0.00 0.03 0.02 0.08 0.07
-1.2: 1.48 0.82 0.00 0.00 0.02 0.02 0.06 0.07
-1.0: 1.12 0.61 0.00 0.00 0.01 0.01 0.07 0.06
-0.8: 0.55 0.27 0.00 0.00 0.00 0.00 0.06 0.05
-0.6: 0.38 0.17 0.00 0.00 0.00 0.00 0.07 0.04
-0.4: 0.12 0.04 0.00 0.00 0.00 0.00 0.02 0.02
-0.2: 0.20 0.07 0.00 0.00 0.00 0.00 0.05 0.04
0.0: 0.24 0.09 0.00 0.00 0.00 0.00 0.08 0.00
0.2: 0.02 0.01 0.00 0.00 0.00 0.00 0.01 0.00
3.0: 0.05 0.01 0.00 0.00 0.00 0.02 0.00 0.00
3.2: 0.28 0.03 0.01 0.00 0.00 0.11 0.00 0.01
3.4: 0.70 0.05 0.02 0.00 0.00 0.36 0.00 0.01
3.6: 0.87 0.07 0.03 0.00 0.00 0.47 0.00 0.01
3.8: 0.81 0.07 0.02 0.00 0.00 0.45 0.00 0.01
4.0: 0.70 0.05 0.02 0.00 0.00 0.41 0.00 0.00
4.2: 0.98 0.06 0.02 0.00 0.00 0.61 0.00 0.00
4.4: 1.02 0.06 0.02 0.00 0.00 0.66 0.00 0.00
4.6: 0.84 0.05 0.02 0.00 0.00 0.55 0.00 0.00
4.8: 0.25 0.02 0.01 0.00 0.00 0.12 0.00 0.00
5.0: 0.12 0.01 0.00 0.00 0.00 0.03 0.00 0.00
5.2: 0.27 0.02 0.01 0.00 0.00 0.10 0.00 0.00
5.4: 0.59 0.04 0.02 0.00 0.01 0.28 0.00 0.00
5.6: 0.91 0.08 0.04 0.00 0.01 0.48 0.00 0.00
5.8: 1.12 0.10 0.05 0.01 0.01 0.62 0.00 0.00
6.0: 0.95 0.09 0.04 0.01 0.01 0.52 0.00 0.00
6.2: 0.56 0.06 0.02 0.01 0.01 0.25 0.00 0.00
6.4: 0.35 0.04 0.01 0.01 0.01 0.10 0.00 0.00
6.6: 0.31 0.03 0.01 0.01 0.01 0.04 0.00 0.00
6.8: 0.40 0.03 0.02 0.02 0.02 0.04 0.00 0.00
7.0: 0.55 0.05 0.03 0.03 0.03 0.04 0.00 0.00
7.2: 0.64 0.05 0.03 0.04 0.04 0.04 0.00 0.00
7.4: 0.75 0.06 0.04 0.05 0.05 0.04 0.00 0.00
7.6: 0.80 0.07 0.05 0.06 0.05 0.04 0.00 0.00
7.8: 0.84 0.07 0.06 0.06 0.06 0.05 0.00 0.00
8.0: 0.76 0.06 0.05 0.05 0.06 0.04 0.00 0.00
8.2: 0.67 0.06 0.05 0.05 0.05 0.03 0.00 0.00
8.4: 0.67 0.05 0.05 0.05 0.05 0.03 0.00 0.00
8.6: 0.60 0.05 0.05 0.04 0.04 0.02 0.00 0.00
8.8: 0.69 0.06 0.06 0.04 0.05 0.03 0.00 0.00
9.0: 0.68 0.06 0.06 0.03 0.05 0.03 0.00 0.00

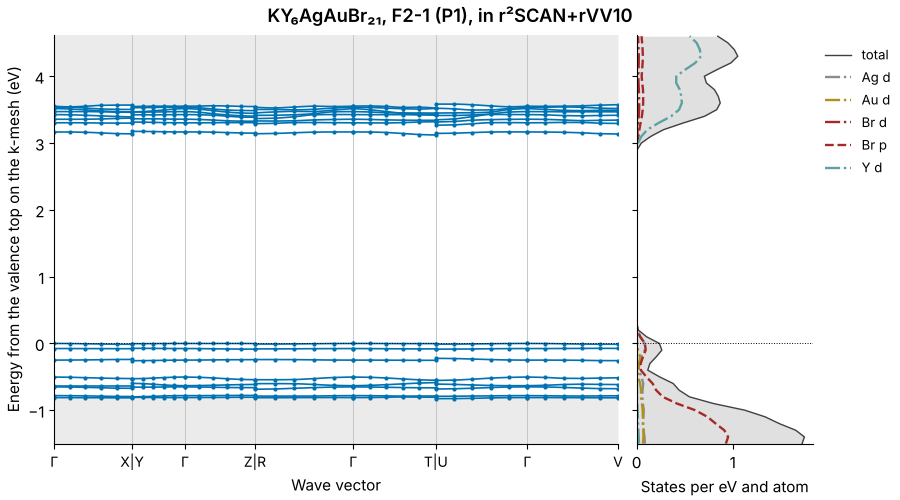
Bands and density of states of F2-1, in its cell of 60 atoms. The gap is 3.12 eV and direct to within 0.005 eV. The valence top lies at Γ with most weight on Ag d, and the conduction bottom at k = (0.00, 0.50, 0.50) in the calculated cell's axes with most on Y d. Dots are calculated levels and lines join them in order of energy; only 16 bands round the valence top were kept, and any others lie in the grey areas.

F2-13, an ordering of polymorph F2, has 60 atoms in the cell that was calculated.
Relaxed:
P1; a 10.863, b 12.202, c 15.792, α 82.4, β 83.9, γ 75.9
K 0.898 0.249 0.264
K 0.154 0.366 0.389
Y 0.222 0.359 0.121
Y 0.775 0.293 0.534
Y 0.359 0.253 0.886
Y 0.640 0.400 0.768
Y 0.211 0.686 0.475
Y 0.784 0.650 0.848
Y 0.365 0.597 0.225
Y 0.644 0.732 0.090
Y 0.205 0.003 0.809
Y 0.786 0.975 0.173
Y 0.349 0.927 0.567
Y 0.632 0.059 0.423
Ag 0.957 0.870 0.931
Ag 0.061 0.102 0.049
Au 0.985 0.509 0.535
Au 0.987 0.677 0.655
Br 0.813 0.864 0.797
Br 0.973 0.100 0.889
Br 0.029 0.545 0.784
Br 0.198 0.785 0.862
Br 0.726 0.076 0.578
Br 0.878 0.304 0.685
Br 0.378 0.361 0.254
Br 0.458 0.264 0.040
Br 0.642 0.291 0.388
Br 0.539 0.390 0.613
Br 0.263 0.581 0.074
Br 0.118 0.349 0.969
Br 0.389 0.474 0.831
Br 0.609 0.178 0.821
Br 0.799 0.189 0.103
Br 0.007 0.460 0.213
Br 0.025 0.881 0.101
Br 0.183 0.145 0.182
Br 0.756 0.423 0.909
Br 0.885 0.646 0.008
Br 0.332 0.703 0.618
Br 0.449 0.596 0.388
Br 0.666 0.621 0.706
Br 0.545 0.721 0.937
Br 0.248 0.903 0.415
Br 0.125 0.660 0.318
Br 0.397 0.813 0.166
Br 0.619 0.516 0.162
Br 0.789 0.521 0.469
Br 0.962 0.803 0.523
Br 0.998 0.190 0.453
Br 0.214 0.463 0.558
Br 0.757 0.753 0.235
Br 0.874 0.988 0.334
Br 0.330 0.033 0.951
Br 0.449 0.935 0.719
Br 0.663 0.954 0.032
Br 0.545 0.054 0.265
Br 0.238 0.229 0.747
Br 0.111 0.005 0.650
Br 0.380 0.143 0.491
Br 0.597 0.846 0.490
K has 6 Br at 3.05–3.56 Å; Y has 6 Br at 2.69–2.90 Å; Ag has 5 or 6 Br at 2.73–3.28 Å; Au has 2 Br at 2.42–2.46 Å.
By those neighbours, the K polyhedra share edges with one another and form isolated groups; the Y polyhedra share edges with one another and form chains; the Ag polyhedra share edges with one another and form isolated groups; no two Au share an anion. All the bonds between cations and anions together form a three-dimensional network.
Volume 33.44 Å³/atom. Energy +4.4 meV/atom above DFT's lowest, where the learned potential had +4.2 above its own lowest of these.
On the final k-mesh, 2×2×2, the largest force is 0.027 eV/Å.
The gap is 3.16 eV, and direct to within 0.005 eV.
The valence top lies at k = (0.500, 0.500, 0.000) in the calculated cell's axes, and is 50% Ag d and 47% Br p. Its inverse masses along x, y and z are 0.04, 0.03 and 0.00 per electron mass.
The conduction bottom lies at k = (0.500, 0.000, 0.500) in the calculated cell's axes, and is 41% Y d, 23% Br p, 13% Au s, 11% Au d and 5% Br d. Its inverse masses along x, y and z are 0.68, 0.22 and 0.06 per electron mass.
The relaxation and the bands in r²SCAN+rVV10 took 14870 s on 16 CPU cores (Intel(R) Xeon(R) Processor).
In our DFT code, on that code's own k-mesh, r²SCAN without rVV10 gives a gap of 3.18 eV and the hybrid with 29.7% exact exchange 5.48 eV. That share is 1/ε∞, with ε∞ = 3.36 from r²SCAN's linear response for F3-1, since this one's own ε∞ wasn't calculated. Adding the shift gives 5.46 eV.

F2-2, an ordering of polymorph F2, has 60 atoms in the cell that was calculated.
Its relaxation, from the learned potential's structure, with the volume in Å³/atom, the pressure in GPa, the largest force in eV/Å and the energy in meV/atom above the last step's:
33.488 +0.52 0.254 +1.20
34.162 +0.28 0.250 +1.45
33.629 +0.01 0.067 +0.07
33.670 -0.02 0.044 +0.03
33.636 +0.03 0.009 0.00
Relaxed:
P1; a 10.908, b 12.232, c 15.801, α 82.3, β 83.5, γ 75.8
K 0.934 0.878 0.931
K 0.092 0.086 0.053
Y 0.216 0.350 0.141
Y 0.788 0.307 0.517
Y 0.367 0.259 0.894
Y 0.644 0.393 0.758
Y 0.209 0.683 0.479
Y 0.774 0.637 0.847
Y 0.354 0.597 0.233
Y 0.635 0.726 0.095
Y 0.223 0.018 0.795
Y 0.780 0.967 0.190
Y 0.356 0.928 0.558
Y 0.635 0.070 0.427
Ag 0.936 0.213 0.268
Ag 0.080 0.428 0.358
Au 0.997 0.504 0.518
Au 0.989 0.657 0.655
Br 0.797 0.845 0.778
Br 0.991 0.117 0.870
Br 0.023 0.529 0.786
Br 0.213 0.804 0.854
Br 0.754 0.087 0.570
Br 0.884 0.311 0.672
Br 0.336 0.369 0.288
Br 0.454 0.266 0.054
Br 0.667 0.292 0.371
Br 0.548 0.386 0.602
Br 0.243 0.573 0.088
Br 0.125 0.342 0.982
Br 0.397 0.475 0.831
Br 0.615 0.176 0.825
Br 0.810 0.184 0.135
Br 0.969 0.439 0.210
Br 0.012 0.862 0.123
Br 0.198 0.138 0.215
Br 0.750 0.412 0.905
Br 0.872 0.635 0.008
Br 0.330 0.706 0.618
Br 0.448 0.603 0.389
Br 0.659 0.616 0.703
Br 0.540 0.718 0.940
Br 0.243 0.901 0.414
Br 0.113 0.668 0.321
Br 0.386 0.811 0.165
Br 0.600 0.512 0.162
Br 0.787 0.539 0.465
Br 0.961 0.795 0.530
Br 0.021 0.226 0.430
Br 0.223 0.452 0.541
Br 0.737 0.747 0.244
Br 0.878 0.981 0.345
Br 0.355 0.032 0.938
Br 0.462 0.940 0.706
Br 0.659 0.952 0.045
Br 0.541 0.060 0.272
Br 0.260 0.244 0.747
Br 0.121 0.022 0.638
Br 0.387 0.147 0.493
Br 0.605 0.851 0.484
K has 6 Br at 3.10–3.30 Å; Y has 6 Br at 2.68–2.88 Å; Ag has 4 or 6 Br at 2.72–3.19 Å; Au has 2 Br at 2.42–2.45 Å.
By those neighbours, the K polyhedra share edges with one another and form isolated groups; the Y polyhedra share edges with one another and form chains; the Ag polyhedra share edges with one another and form isolated groups; no two Au share an anion. All the bonds between cations and anions together form sheets.

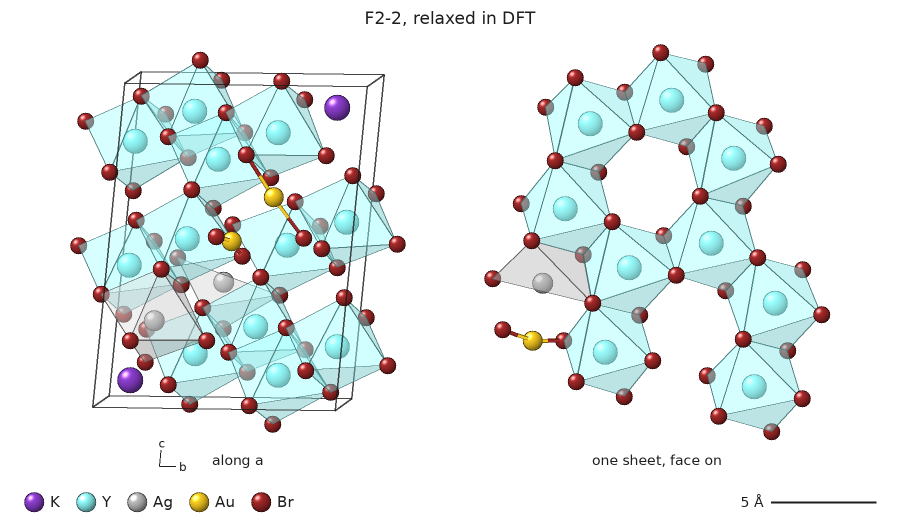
F2-2, relaxed in DFT, seen along a (left) and as one sheet, face on (right), with its conventional cell outlined. Polyhedra are drawn round Y and Ag, and the bonds of K are left out.

Volume 33.64 Å³/atom. Energy +0.5 meV/atom above DFT's lowest, where the learned potential had +0.7 above its own lowest of these.
On the final k-mesh, 2×2×2, the largest force is 0.025 eV/Å.
The gap is 3.21 eV, and direct to within 0.005 eV.
The valence top lies at k = (0.500, 0.000, 0.000) in the calculated cell's axes, and is 39% Br p, 38% Au d, 15% Ag d and 5% Au s. Its inverse masses along x, y and z are 0.05, 0.00 and 0.01 per electron mass.
The conduction bottom lies at k = (0.000, 0.500, 0.500) in the calculated cell's axes, and is 69% Y d, 12% Br p, 5% Br d and 4% Au d. Its inverse masses along x, y and z are 0.28, 0.55 and 0.28 per electron mass.
The relaxation and the bands in r²SCAN+rVV10 took 9036 s on 16 CPU cores (AMD EPYC).
In our DFT code, on that code's own k-mesh, r²SCAN without rVV10 gives a gap of 3.22 eV and the hybrid with 29.7% exact exchange 5.33 eV. That share is 1/ε∞, with ε∞ = 3.36 from r²SCAN's linear response for F3-1, since this one's own ε∞ wasn't calculated. Adding the shift gives 5.32 eV.
The density of states per eV and atom, smeared by 0.1 eV, against the energy in eV from the valence top. An orbital's share counts only what lies in the atoms' spheres. Energies with no states are left out. Columns: total, Br p, Y p, Y d, Ag d, Au d.
-5.4: 0.02 0.01 0.00 0.00 0.00 0.01
-5.2: 0.17 0.06 0.00 0.00 0.00 0.05
-5.0: 0.14 0.05 0.00 0.00 0.00 0.04
-4.8: 0.01 0.00 0.00 0.00 0.00 0.00
-4.2: 0.11 0.03 0.00 0.00 0.00 0.04
-4.0: 0.25 0.06 0.00 0.00 0.01 0.08
-3.8: 0.40 0.13 0.00 0.01 0.02 0.07
-3.6: 0.79 0.30 0.00 0.02 0.04 0.07
-3.4: 1.10 0.44 0.01 0.03 0.06 0.07
-3.2: 1.23 0.52 0.02 0.04 0.06 0.05
-3.0: 1.63 0.72 0.05 0.07 0.08 0.05
-2.8: 1.89 0.86 0.06 0.11 0.09 0.05
-2.6: 1.81 0.84 0.05 0.12 0.08 0.05
-2.4: 1.50 0.70 0.04 0.08 0.09 0.05
-2.2: 1.48 0.69 0.03 0.06 0.09 0.08
-2.0: 1.65 0.77 0.04 0.05 0.12 0.12
-1.8: 1.87 0.90 0.04 0.04 0.13 0.12
-1.6: 1.76 0.91 0.04 0.03 0.11 0.08
-1.4: 1.69 0.90 0.04 0.02 0.10 0.06
-1.2: 1.63 0.90 0.02 0.02 0.07 0.08
-1.0: 1.23 0.68 0.01 0.01 0.05 0.07
-0.8: 0.74 0.39 0.01 0.01 0.04 0.05
-0.6: 0.52 0.27 0.00 0.00 0.03 0.04
-0.4: 0.29 0.13 0.00 0.00 0.05 0.02
-0.2: 0.21 0.08 0.00 0.00 0.07 0.01
0.0: 0.20 0.06 0.00 0.00 0.04 0.04
0.2: 0.02 0.01 0.00 0.00 0.00 0.01
3.0: 0.01 0.00 0.00 0.00 0.00 0.00
3.2: 0.18 0.02 0.00 0.06 0.00 0.01
3.4: 0.52 0.04 0.00 0.25 0.00 0.01
3.6: 0.84 0.06 0.00 0.45 0.00 0.01
3.8: 0.83 0.07 0.00 0.45 0.00 0.01
4.0: 0.78 0.06 0.00 0.44 0.00 0.01
4.2: 0.86 0.06 0.00 0.53 0.00 0.00
4.4: 1.01 0.06 0.00 0.65 0.00 0.00
4.6: 0.81 0.05 0.00 0.53 0.00 0.00
4.8: 0.59 0.04 0.00 0.35 0.00 0.00
5.0: 0.21 0.03 0.00 0.07 0.00 0.00
5.2: 0.12 0.01 0.00 0.05 0.00 0.00
5.4: 0.41 0.03 0.00 0.19 0.00 0.00
5.6: 0.80 0.06 0.01 0.41 0.00 0.00
5.8: 1.00 0.09 0.01 0.55 0.00 0.00
6.0: 0.94 0.09 0.01 0.51 0.00 0.00

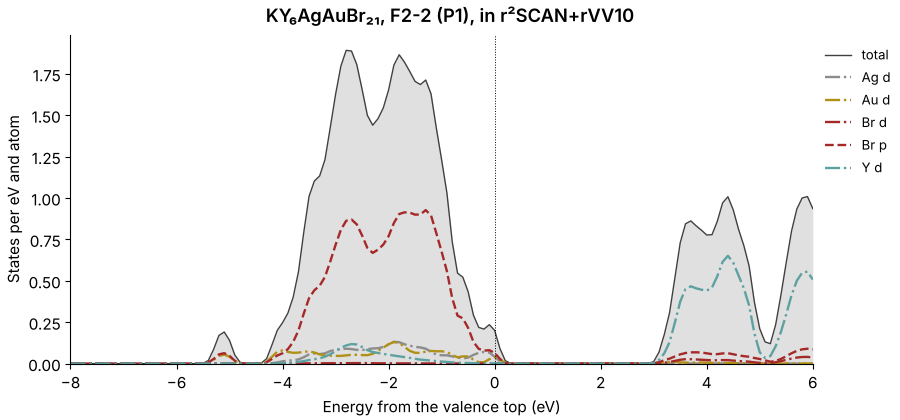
Density of states of F2-2, smeared by 0.1 eV. The gap on the k-mesh is 3.21 eV. The valence top has most weight on Br p, and the conduction bottom on Y d. No bands along a path were calculated for this cell of 60 atoms.

F2-3, an ordered state, has 60 atoms in the cell that was calculated.
Its relaxation, from the learned potential's structure, with the volume in Å³/atom, the pressure in GPa, the largest force in eV/Å and the energy in meV/atom above the last step's:
33.448 +0.51 0.274 +1.28
34.121 +0.28 0.271 +1.55
33.567 +0.01 0.075 +0.09
33.634 -0.05 0.055 +0.09
33.592 +0.01 0.019 0.00
Relaxed:
P1; a 10.847, b 12.242, c 15.842, α 82.5, β 83.6, γ 75.9
K 0.925 0.220 0.270
K 0.089 0.422 0.385
Y 0.222 0.354 0.126
Y 0.776 0.298 0.526
Y 0.365 0.254 0.891
Y 0.642 0.399 0.765
Y 0.221 0.686 0.475
Y 0.789 0.646 0.852
Y 0.363 0.596 0.226
Y 0.644 0.730 0.092
Y 0.206 0.017 0.809
Y 0.790 0.969 0.176
Y 0.352 0.930 0.566
Y 0.631 0.060 0.424
Ag 0.054 0.091 0.052
Ag 0.930 0.517 0.601
Au 0.991 0.830 0.821
Au 0.006 0.684 0.675
Br 0.771 0.874 0.787
Br 0.977 0.102 0.890
Br 0.038 0.535 0.793
Br 0.207 0.788 0.865
Br 0.731 0.081 0.576
Br 0.884 0.305 0.681
Br 0.351 0.365 0.270
Br 0.463 0.269 0.043
Br 0.652 0.288 0.381
Br 0.542 0.393 0.612
Br 0.258 0.577 0.078
Br 0.123 0.345 0.971
Br 0.394 0.475 0.833
Br 0.615 0.181 0.821
Br 0.798 0.186 0.112
Br 0.990 0.451 0.201
Br 0.030 0.877 0.114
Br 0.197 0.134 0.174
Br 0.758 0.423 0.906
Br 0.884 0.649 0.007
Br 0.335 0.705 0.619
Br 0.454 0.595 0.386
Br 0.680 0.618 0.703
Br 0.547 0.717 0.937
Br 0.250 0.906 0.417
Br 0.123 0.677 0.318
Br 0.395 0.810 0.165
Br 0.612 0.513 0.159
Br 0.803 0.516 0.465
Br 0.972 0.799 0.538
Br 0.011 0.198 0.457
Br 0.189 0.476 0.549
Br 0.753 0.749 0.238
Br 0.873 0.974 0.341
Br 0.340 0.033 0.947
Br 0.450 0.934 0.720
Br 0.664 0.950 0.036
Br 0.545 0.054 0.267
Br 0.248 0.235 0.748
Br 0.113 0.010 0.652
Br 0.382 0.145 0.495
Br 0.601 0.847 0.492
K has 6 Br at 3.10–3.25 Å; Y has 6 Br at 2.70–2.89 Å; Ag has 4 Br at 2.70–3.07 Å; Au has 2 Br at 2.42–2.43 Å.
By those neighbours, the K polyhedra share edges with one another and form isolated groups; the Y polyhedra share edges with one another and form chains; no two Ag share an anion; no two Au share an anion. All the bonds between cations and anions together form sheets.

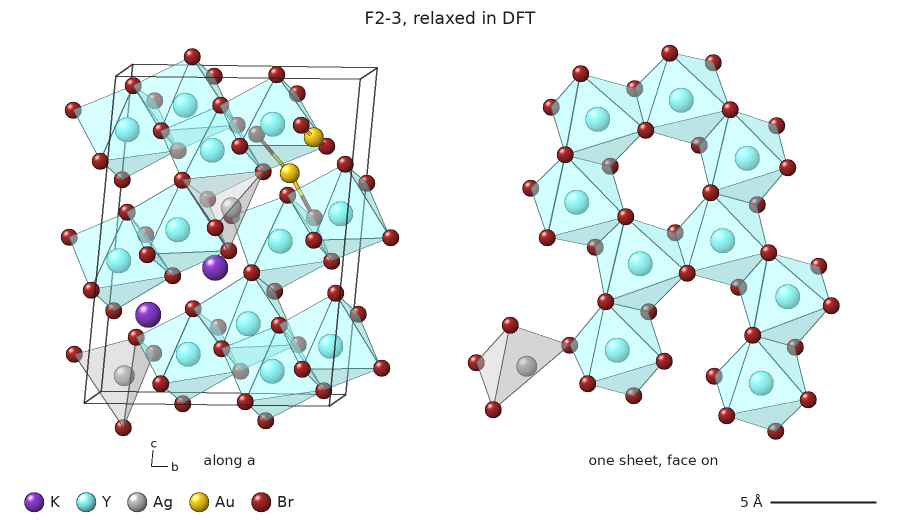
F2-3, relaxed in DFT, seen along a (left) and as one sheet, face on (right), with its conventional cell outlined. Polyhedra are drawn round Y and Ag, and the bonds of K are left out.

Volume 33.59 Å³/atom. Energy +0.5 meV/atom above DFT's lowest, where the learned potential had +0.8 above its own lowest of these.
On the final k-mesh, 2×2×2, the largest force is 0.026 eV/Å.
The gap is 3.12 eV, and direct to within 0.005 eV.
The valence top lies at k = (0.000, 0.000, 0.000) in the calculated cell's axes, and is 49% Ag d and 47% Br p. Its inverse masses along x, y and z are 0.03, 0.02 and 0.03 per electron mass.
The conduction bottom lies at k = (0.000, 0.500, 0.500) in the calculated cell's axes, and is 69% Y d, 12% Br p, 5% Br d and 3% Au d. Its inverse masses along x, y and z are 0.58, 0.72 and 0.38 per electron mass.
The relaxation and the bands in r²SCAN+rVV10 took 10891 s on 16 CPU cores (AMD EPYC).
In our DFT code, on that code's own k-mesh, r²SCAN without rVV10 gives a gap of 3.15 eV and the hybrid with 29.7% exact exchange 5.39 eV. That share is 1/ε∞, with ε∞ = 3.36 from r²SCAN's linear response for F3-1, since this one's own ε∞ wasn't calculated. Adding the shift gives 5.35 eV.
The density of states per eV and atom, smeared by 0.1 eV, against the energy in eV from the valence top. An orbital's share counts only what lies in the atoms' spheres. Energies with no states are left out. Columns: total, Br p, Y p, Y d, Ag d, Au d.
-5.6: 0.01 0.00 0.00 0.00 0.00 0.00
-5.4: 0.12 0.04 0.00 0.00 0.00 0.03
-5.2: 0.13 0.04 0.00 0.00 0.00 0.04
-5.0: 0.08 0.03 0.00 0.00 0.00 0.02
-4.4: 0.03 0.01 0.00 0.00 0.00 0.01
-4.2: 0.20 0.05 0.00 0.00 0.01 0.07
-4.0: 0.22 0.06 0.00 0.00 0.01 0.06
-3.8: 0.49 0.17 0.00 0.01 0.02 0.07
-3.6: 0.95 0.38 0.01 0.02 0.03 0.07
-3.4: 1.15 0.48 0.01 0.03 0.06 0.06
-3.2: 1.37 0.59 0.03 0.06 0.06 0.05
-3.0: 1.87 0.84 0.06 0.10 0.07 0.05
-2.8: 1.92 0.88 0.05 0.12 0.09 0.05
-2.6: 1.75 0.80 0.04 0.10 0.11 0.05
-2.4: 1.54 0.70 0.04 0.07 0.11 0.06
-2.2: 1.57 0.73 0.04 0.06 0.10 0.09
-2.0: 1.75 0.83 0.04 0.05 0.10 0.14
-1.8: 1.82 0.93 0.04 0.04 0.10 0.10
-1.6: 1.74 0.93 0.04 0.03 0.09 0.07
-1.4: 1.66 0.91 0.03 0.02 0.07 0.07
-1.2: 1.45 0.80 0.02 0.01 0.07 0.07
-1.0: 1.12 0.59 0.01 0.01 0.08 0.07
-0.8: 0.52 0.25 0.00 0.00 0.06 0.05
-0.6: 0.35 0.15 0.00 0.00 0.05 0.04
-0.4: 0.06 0.02 0.00 0.00 0.01 0.01
-0.2: 0.25 0.09 0.00 0.00 0.06 0.04
0.0: 0.21 0.07 0.00 0.00 0.07 0.01
0.2: 0.02 0.01 0.00 0.00 0.01 0.00
3.0: 0.03 0.00 0.00 0.01 0.00 0.00
3.2: 0.30 0.03 0.00 0.13 0.00 0.01
3.4: 0.72 0.06 0.00 0.37 0.00 0.01
3.6: 0.88 0.07 0.00 0.48 0.00 0.01
3.8: 0.84 0.07 0.00 0.46 0.00 0.01
4.0: 0.69 0.05 0.00 0.40 0.00 0.01
4.2: 1.01 0.06 0.00 0.63 0.00 0.00
4.4: 1.08 0.07 0.00 0.70 0.00 0.00
4.6: 0.76 0.05 0.00 0.50 0.00 0.00
4.8: 0.19 0.02 0.00 0.08 0.00 0.00
5.0: 0.13 0.02 0.00 0.03 0.00 0.00
5.2: 0.25 0.02 0.00 0.10 0.00 0.00
5.4: 0.59 0.04 0.01 0.29 0.00 0.00
5.6: 0.95 0.08 0.01 0.50 0.00 0.00
5.8: 1.10 0.10 0.01 0.61 0.00 0.00

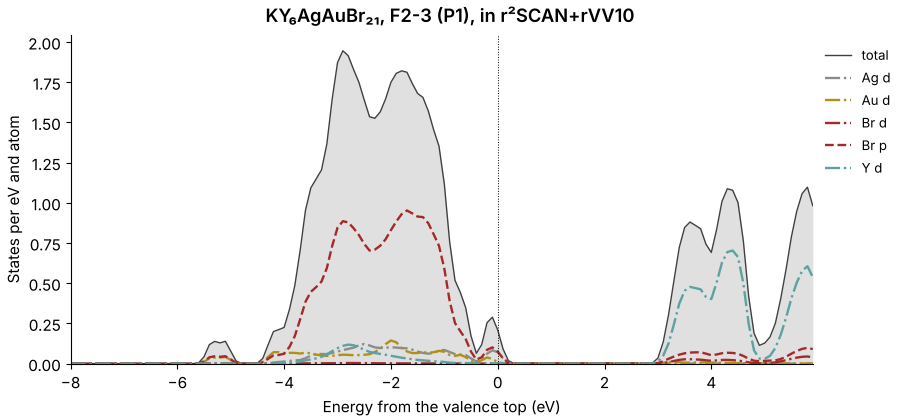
Density of states of F2-3, smeared by 0.1 eV. The gap on the k-mesh is 3.12 eV. The valence top has most weight on Ag d, and the conduction bottom on Y d. No bands along a path were calculated for this cell of 60 atoms.

F2-4, an ordered state, has 60 atoms in the cell that was calculated.
Its relaxation, from the learned potential's structure, with the volume in Å³/atom, the pressure in GPa, the largest force in eV/Å and the energy in meV/atom above the last step's:
33.415 +0.50 0.267 +1.12
34.088 +0.27 0.266 +1.39
33.527 +0.01 0.045 +0.04
33.566 -0.01 0.027 0.00
Relaxed:
P1; a 10.883, b 12.209, c 15.825, α 82.2, β 83.6, γ 75.9
K 0.095 0.068 0.052
K 0.909 0.236 0.267
Y 0.225 0.352 0.139
Y 0.786 0.310 0.520
Y 0.367 0.257 0.894
Y 0.646 0.398 0.763
Y 0.214 0.682 0.473
Y 0.792 0.642 0.854
Y 0.355 0.598 0.230
Y 0.639 0.726 0.093
Y 0.211 0.021 0.795
Y 0.779 0.962 0.182
Y 0.357 0.925 0.558
Y 0.635 0.064 0.427
Ag 0.062 0.441 0.377
Ag 0.924 0.525 0.596
Au 0.993 0.831 0.818
Au 0.011 0.678 0.677
Br 0.772 0.871 0.788
Br 0.980 0.098 0.871
Br 0.042 0.530 0.798
Br 0.210 0.792 0.858
Br 0.752 0.087 0.571
Br 0.888 0.311 0.678
Br 0.337 0.373 0.287
Br 0.460 0.263 0.050
Br 0.649 0.295 0.382
Br 0.549 0.395 0.608
Br 0.262 0.571 0.079
Br 0.126 0.334 0.984
Br 0.399 0.476 0.834
Br 0.615 0.181 0.823
Br 0.804 0.173 0.110
Br 0.993 0.463 0.212
Br 0.006 0.849 0.119
Br 0.200 0.142 0.209
Br 0.762 0.417 0.906
Br 0.880 0.642 0.011
Br 0.332 0.701 0.616
Br 0.451 0.602 0.386
Br 0.682 0.619 0.704
Br 0.548 0.712 0.936
Br 0.244 0.904 0.414
Br 0.115 0.680 0.317
Br 0.386 0.811 0.159
Br 0.604 0.510 0.163
Br 0.804 0.530 0.455
Br 0.969 0.794 0.541
Br 0.024 0.227 0.446
Br 0.176 0.465 0.526
Br 0.728 0.747 0.246
Br 0.874 0.979 0.341
Br 0.355 0.028 0.934
Br 0.454 0.931 0.712
Br 0.656 0.947 0.039
Br 0.542 0.061 0.272
Br 0.253 0.242 0.747
Br 0.118 0.014 0.639
Br 0.388 0.143 0.498
Br 0.607 0.846 0.489
K has 6 Br at 3.07–3.38 Å; Y has 6 Br at 2.68–2.88 Å; Ag has 4 or 6 Br at 2.70–3.14 Å; Au has 2 Br at 2.42–2.43 Å.
By those neighbours, the K polyhedra share edges with one another and form isolated groups; the Y polyhedra share edges with one another and form chains; the Ag polyhedra share edges with one another and form isolated groups; no two Au share an anion. All the bonds between cations and anions together form sheets.

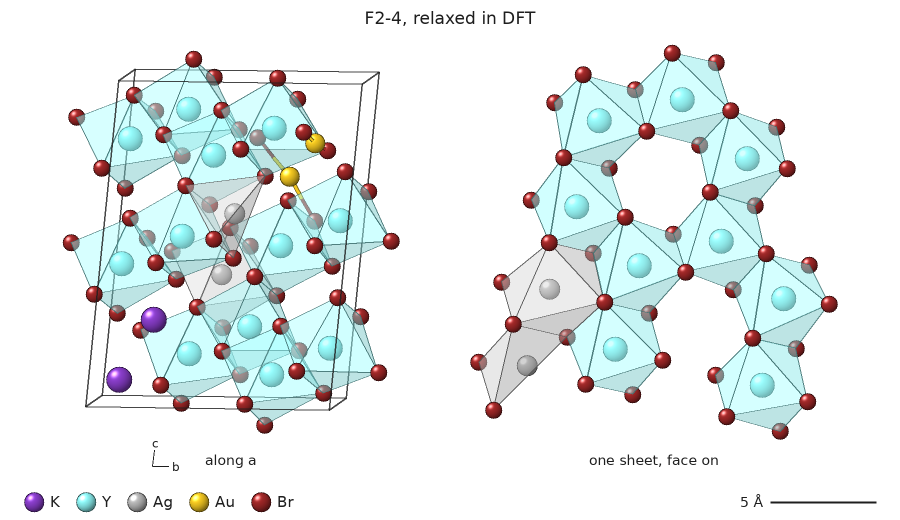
F2-4, relaxed in DFT, seen along a (left) and as one sheet, face on (right), with its conventional cell outlined. Polyhedra are drawn round Y and Ag, and the bonds of K are left out.

Volume 33.57 Å³/atom. Energy +0.6 meV/atom above DFT's lowest, where the learned potential had +0.9 above its own lowest of these.
On the final k-mesh, 2×2×2, the largest force is 0.026 eV/Å.
The gap is 3.23 eV, and the smallest direct one 3.25 eV.
The valence top lies at k = (0.500, 0.000, 0.500) in the calculated cell's axes, and is 46% Br p, 32% Ag d and 17% Au d. Its inverse masses along x, y and z are 0.10, 0.10 and 0.24 per electron mass.
The conduction bottom lies at k = (0.000, 0.500, 0.500) in the calculated cell's axes, and is 66% Y d, 14% Br p, 5% Br d and 5% Au d. Its inverse masses along x, y and z are 0.45, 0.56 and 0.21 per electron mass.
The relaxation and the bands in r²SCAN+rVV10 took 9054 s on 16 CPU cores (AMD EPYC).
In our DFT code, on that code's own k-mesh, r²SCAN without rVV10 gives a gap of 3.27 eV and the hybrid with 29.7% exact exchange 5.39 eV. That share is 1/ε∞, with ε∞ = 3.36 from r²SCAN's linear response for F3-1, since this one's own ε∞ wasn't calculated. Adding the shift gives 5.35 eV.
The density of states per eV and atom, smeared by 0.1 eV, against the energy in eV from the valence top. An orbital's share counts only what lies in the atoms' spheres. Energies with no states are left out. Columns: total, Br p, Y p, Y d, Ag d, Au d.
-5.4: 0.06 0.02 0.00 0.00 0.00 0.02
-5.2: 0.11 0.04 0.00 0.00 0.00 0.03
-5.0: 0.13 0.04 0.00 0.00 0.00 0.04
-4.8: 0.04 0.01 0.00 0.00 0.00 0.01
-4.2: 0.13 0.03 0.00 0.00 0.00 0.05
-4.0: 0.21 0.05 0.00 0.00 0.01 0.07
-3.8: 0.33 0.10 0.00 0.01 0.02 0.06
-3.6: 0.68 0.26 0.00 0.01 0.03 0.06
-3.4: 1.16 0.47 0.01 0.03 0.06 0.07
-3.2: 1.22 0.51 0.02 0.04 0.06 0.05
-3.0: 1.58 0.69 0.05 0.07 0.08 0.05
-2.8: 1.87 0.84 0.06 0.10 0.10 0.05
-2.6: 1.85 0.86 0.05 0.12 0.08 0.06
-2.4: 1.51 0.71 0.04 0.09 0.08 0.05
-2.2: 1.47 0.68 0.03 0.06 0.09 0.07
-2.0: 1.61 0.75 0.04 0.05 0.12 0.12
-1.8: 1.87 0.90 0.04 0.05 0.12 0.14
-1.6: 1.77 0.92 0.04 0.04 0.10 0.08
-1.4: 1.66 0.88 0.04 0.02 0.11 0.06
-1.2: 1.66 0.90 0.03 0.02 0.08 0.07
-1.0: 1.32 0.72 0.01 0.01 0.05 0.08
-0.8: 0.78 0.42 0.01 0.01 0.04 0.05
-0.6: 0.59 0.30 0.00 0.01 0.04 0.05
-0.4: 0.28 0.13 0.00 0.00 0.04 0.02
-0.2: 0.20 0.07 0.00 0.00 0.06 0.01
0.0: 0.26 0.09 0.00 0.00 0.07 0.04
0.2: 0.02 0.01 0.00 0.00 0.00 0.00
3.2: 0.13 0.02 0.00 0.04 0.00 0.01
3.4: 0.49 0.04 0.00 0.22 0.00 0.01
3.6: 0.82 0.06 0.00 0.43 0.00 0.01
3.8: 0.84 0.07 0.00 0.46 0.00 0.01
4.0: 0.80 0.07 0.00 0.45 0.00 0.01
4.2: 0.82 0.05 0.00 0.50 0.00 0.00
4.4: 0.99 0.06 0.00 0.64 0.00 0.00
4.6: 0.94 0.06 0.00 0.62 0.00 0.00
4.8: 0.58 0.04 0.00 0.34 0.00 0.00
5.0: 0.22 0.03 0.00 0.07 0.00 0.00
5.2: 0.10 0.01 0.00 0.03 0.00 0.00
5.4: 0.35 0.02 0.00 0.16 0.00 0.00
5.6: 0.74 0.06 0.01 0.38 0.00 0.00
5.8: 1.10 0.09 0.01 0.59 0.00 0.00
6.0: 0.98 0.09 0.01 0.54 0.00 0.00

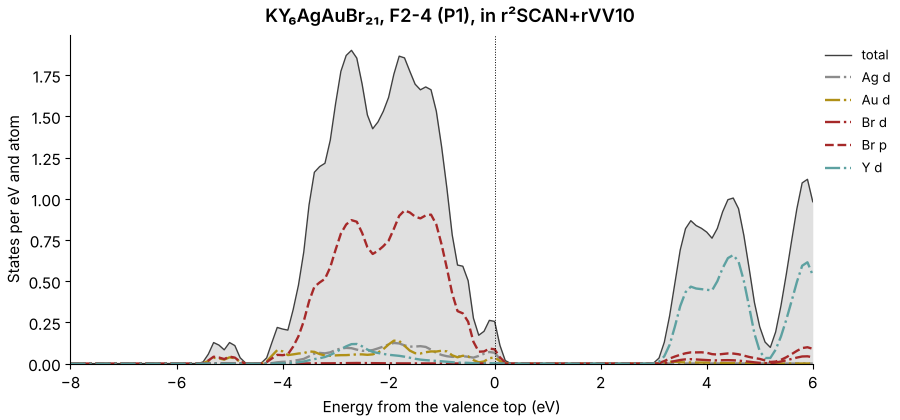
Density of states of F2-4, smeared by 0.1 eV. The gap on the k-mesh is 3.23 eV. The valence top has most weight on Br p, and the conduction bottom on Y d. No bands along a path were calculated for this cell of 60 atoms.
